# Bound pairs of defects: CuBPbBr7, polymorph S4

The nominal charges in CuBPbBr7 are Cu +2, B +3, Pb +2 and Br -1.

Defects of opposite charge attract, and two antisites that undo each other can sit side by side. So the cheapest neutral exchanges or pairs of vacancies were put in one cell and relaxed, the first on its chosen site and the second on the nearest site of its kind. A vacancy near its own interstitial wasn't tried. Such a pair may heal, but where it doesn't it can be much cheaper than the two apart. Such a cell is neutral, but its dipole still meets its images. That is taken away as for two point charges, of the size that the two have when apart, in the static permittivity, and half of it joins the error bar, taken at their nominal charges if those are larger.

The supercell of 120 atoms, the settings of VASP's r²SCAN+rVV10+U, the formation energy and the crystal's chemical potentials are those of the native point defects. There the perfect cell's energy was −2048.2926 eV, and the band edges gave E_v = −0.148 eV and a gap of 1.10 eV.

## The Cu-on-Pb antisite with the Pb-on-Cu antisite

The two sites are 10.13 Å apart in the perfect crystal. VASP printed this energy after each step of the relaxation, in eV, and then these last iterations.

```
   1 F= -.20420282E+04 E0= -.20420222E+04  d E =-.120728E-01  mag=     2.2857
   1 F= -.20452846E+04 E0= -.20452782E+04  d E =-.127529E-01  mag=     4.0000
   1 F= -.20452831E+04 E0= -.20452761E+04  d E =-.139780E-01  mag=     4.0000
   1 F= -.20464754E+04 E0= -.20464754E+04  d E =-.204648E+04  mag=     4.0000
   2 F= -.20468241E+04 E0= -.20468241E+04  d E =-.204682E+04  mag=     4.0000
   3 F= -.20469313E+04 E0= -.20469313E+04  d E =-.204693E+04  mag=     4.0000
   4 F= -.20470058E+04 E0= -.20470058E+04  d E =-.204701E+04  mag=     4.0000
   5 F= -.20470398E+04 E0= -.20470398E+04  d E =-.204704E+04  mag=     4.0000
   6 F= -.20470460E+04 E0= -.20470460E+04  d E =-.204705E+04  mag=     4.0000
   7 F= -.20470565E+04 E0= -.20470565E+04  d E =-.204706E+04  mag=     4.0000
   8 F= -.20470672E+04 E0= -.20470672E+04  d E =-.204707E+04  mag=     4.0000
   9 F= -.20470625E+04 E0= -.20470625E+04  d E =-.204706E+04  mag=     4.0000
  10 F= -.20470635E+04 E0= -.20470635E+04  d E =-.204706E+04  mag=     4.0000
  11 F= -.20470782E+04 E0= -.20470782E+04  d E =-.204708E+04  mag=     4.0000
  12 F= -.20470904E+04 E0= -.20470904E+04  d E =-.204709E+04  mag=     4.0000
  13 F= -.20470495E+04 E0= -.20470495E+04  d E =-.204705E+04  mag=     4.0000
  14 F= -.20470928E+04 E0= -.20470928E+04  d E =-.204709E+04  mag=     4.0000
  15 F= -.20471045E+04 E0= -.20471045E+04  d E =-.204710E+04  mag=     4.0000
  16 F= -.20471034E+04 E0= -.20471034E+04  d E =-.204710E+04  mag=     4.0000
  17 F= -.20470997E+04 E0= -.20470997E+04  d E =-.204710E+04  mag=     4.0000
  18 F= -.20470985E+04 E0= -.20470985E+04  d E =-.204710E+04  mag=     4.0000
  19 F= -.20471031E+04 E0= -.20471031E+04  d E =-.204710E+04  mag=     4.0000
  20 F= -.20470373E+04 E0= -.20470373E+04  d E =-.204704E+04  mag=     4.0000
  21 F= -.20471168E+04 E0= -.20471168E+04  d E =-.204712E+04  mag=     4.0000
  22 F= -.20471267E+04 E0= -.20471267E+04  d E =-.204713E+04  mag=     4.0000
  23 F= -.20470929E+04 E0= -.20470929E+04  d E =-.204709E+04  mag=     4.0000
  24 F= -.20471314E+04 E0= -.20471314E+04  d E =-.204713E+04  mag=     4.0000
  25 F= -.20471364E+04 E0= -.20471364E+04  d E =-.204714E+04  mag=     4.0000
  26 F= -.20471474E+04 E0= -.20471474E+04  d E =-.204715E+04  mag=     4.0000
  27 F= -.20471420E+04 E0= -.20471420E+04  d E =-.204714E+04  mag=     4.0000
  28 F= -.20471517E+04 E0= -.20471517E+04  d E =-.204715E+04  mag=     4.0000
  29 F= -.20471198E+04 E0= -.20471198E+04  d E =-.204712E+04  mag=     4.0000
  30 F= -.20471642E+04 E0= -.20471642E+04  d E =-.204716E+04  mag=     4.0000
  31 F= -.20471722E+04 E0= -.20471722E+04  d E =-.204717E+04  mag=     4.0000
  32 F= -.20471524E+04 E0= -.20471524E+04  d E =-.204715E+04  mag=     4.0000
  33 F= -.20471569E+04 E0= -.20471569E+04  d E =-.204716E+04  mag=     4.0000
  34 F= -.20470874E+04 E0= -.20470874E+04  d E =-.204709E+04  mag=     4.0000
  35 F= -.20471744E+04 E0= -.20471744E+04  d E =-.204717E+04  mag=     4.0000
  36 F= -.20471227E+04 E0= -.20471227E+04  d E =-.204712E+04  mag=     4.0000
  37 F= -.20472015E+04 E0= -.20472015E+04  d E =-.204720E+04  mag=     4.0000
  38 F= -.20472056E+04 E0= -.20472056E+04  d E =-.204721E+04  mag=     4.0000
  39 F= -.20472023E+04 E0= -.20472023E+04  d E =-.204720E+04  mag=     4.0000
  40 F= -.20472061E+04 E0= -.20472061E+04  d E =-.204721E+04  mag=     4.0000
  41 F= -.20471776E+04 E0= -.20471776E+04  d E =-.204718E+04  mag=     4.0000
  42 F= -.20472104E+04 E0= -.20472104E+04  d E =-.204721E+04  mag=     4.0000
  43 F= -.20472106E+04 E0= -.20472106E+04  d E =-.204721E+04  mag=     4.0000
  44 F= -.20472119E+04 E0= -.20472119E+04  d E =-.204721E+04  mag=     4.0000
  45 F= -.20472107E+04 E0= -.20472107E+04  d E =-.204721E+04  mag=     4.0000
  46 F= -.20472102E+04 E0= -.20472102E+04  d E =-.204721E+04  mag=     4.0000
  47 F= -.20470304E+04 E0= -.20470304E+04  d E =-.204703E+04  mag=     4.0000
   1 F= -.20472116E+04 E0= -.20472116E+04  d E =-.228392E-18  mag=     4.0000

       N       E                     dE             d eps       ncg     rms          rms(c)
DAV:   1    -0.204721152936E+04   -0.20472E+04   -0.16232E-03  1080   0.106E-01    0.786E-02
DAV:   2    -0.204721155495E+04   -0.25585E-04   -0.38071E-04  1050   0.629E-02    0.686E-02
DAV:   3    -0.204721156738E+04   -0.12436E-04   -0.16715E-04  1050   0.284E-02
   1 F= -.20472116E+04 E0= -.20472116E+04  d E =-.228392E-18  mag=     4.0000

  free  energy   TOTEN  =     -2047.21156738 eV
  energy  without entropy=    -2047.21156738  energy(sigma->0) =    -2047.21156738
```

With the other k-point the same atoms gave this.

```
   1 F= -.20476041E+04 E0= -.20476041E+04  d E =-.115710E-22  mag=     4.0000
```

Among the native defects, the two relaxed states gave these values.

| State | E_defect − E_perfect (eV) | Far atoms' constant (V) | E_corr (eV) | E_f against the pure elements, at E_F = 0 (eV) |
|---|---|---|---|---|
| Cu-on-Pb antisite at 0 | 48.687 | 0.000 | 0.000 | 2.27 |
| Pb-on-Cu antisite at 0 | −47.359 | 0.000 | 0.000 | −0.95 |

The pair's cell lies −2047.2116 − (−2048.2926) = 1.081 eV from the perfect one, and its largest force ended at 0.128 eV/Å. The last 49 of those steps, a run of their own, and the second sampling of k took 177 min of wall time on 60 CPU cores. Far apart the two are cheapest at charges 0 and 0, where they cost (48.687) + (0.000) + (−47.359) + (0.000) = 1.328 eV, counting each one's difference and its correction. Their binding energy is 1.328 − (1.081) = 0.25 ± 0.04 eV, where a positive value means that they attract. The error bar covers the k-points, the corrections and the three relaxations, and leaves out strain between images and the functional. An exchange adds and removes nothing, so the pair costs 1.08 eV under any conditions.

## The B-on-Pb antisite with the Pb-on-B antisite

The two sites are 4.77 Å apart in the perfect crystal. VASP printed this energy after each step of the relaxation, in eV, and then these last iterations.

```
   1 F= -.20235621E+04 E0= -.20235621E+04  d E =-.241486E-13  mag=     4.0000
   1 F= -.20364465E+04 E0= -.20364465E+04  d E =-.203645E+04  mag=     3.9999
   2 F= -.20393358E+04 E0= -.20393338E+04  d E =-.203934E+04  mag=     3.9683
   1 F= -.20412773E+04 E0= -.20412749E+04  d E =-.468212E-02  mag=     4.0000
   1 F= -.20428475E+04 E0= -.20428462E+04  d E =-.273170E-02  mag=     5.9049
   1 F= -.20434531E+04 E0= -.20434517E+04  d E =-.281014E-02  mag=     2.0161
   1 F= -.20438136E+04 E0= -.20438136E+04  d E =-.687568E-04  mag=     4.0000
   1 F= -.20444860E+04 E0= -.20444860E+04  d E =-.224429E-11  mag=     4.0010
   1 F= -.20444006E+04 E0= -.20444006E+04  d E =-.729563E-24  mag=     3.9990
   1 F= -.20447316E+04 E0= -.20447316E+04  d E =-.128485E-19  mag=     4.0000
   1 F= -.20447316E+04 E0= -.20447316E+04  d E =-.216844E-23  mag=     4.0000
   1 F= -.20450800E+04 E0= -.20450800E+04  d E =-.204508E+04  mag=     4.0098
   2 F= -.20453014E+04 E0= -.20453014E+04  d E =-.204530E+04  mag=     4.0001
   3 F= -.20453303E+04 E0= -.20453303E+04  d E =-.204533E+04  mag=     4.0040
   4 F= -.20454529E+04 E0= -.20454529E+04  d E =-.204545E+04  mag=     3.9960
   5 F= -.20455119E+04 E0= -.20455119E+04  d E =-.204551E+04  mag=     4.0046
   6 F= -.20455523E+04 E0= -.20455523E+04  d E =-.204555E+04  mag=     4.0008
   7 F= -.20455731E+04 E0= -.20455731E+04  d E =-.204557E+04  mag=     3.9990
   8 F= -.20455912E+04 E0= -.20455912E+04  d E =-.204559E+04  mag=     4.0017
   9 F= -.20456068E+04 E0= -.20456068E+04  d E =-.204561E+04  mag=     4.0016
  10 F= -.20456148E+04 E0= -.20456148E+04  d E =-.204561E+04  mag=     4.0034
  11 F= -.20456285E+04 E0= -.20456285E+04  d E =-.204563E+04  mag=     3.9996
  12 F= -.20456393E+04 E0= -.20456393E+04  d E =-.204564E+04  mag=     3.9985
  13 F= -.20456430E+04 E0= -.20456430E+04  d E =-.204564E+04  mag=     4.0016
  14 F= -.20456506E+04 E0= -.20456506E+04  d E =-.204565E+04  mag=     3.9986
  15 F= -.20456504E+04 E0= -.20456504E+04  d E =-.204565E+04  mag=     4.0011
  16 F= -.20456543E+04 E0= -.20456543E+04  d E =-.204565E+04  mag=     4.0016
  17 F= -.20456540E+04 E0= -.20456540E+04  d E =-.204565E+04  mag=     3.9989
  18 F= -.20456615E+04 E0= -.20456615E+04  d E =-.204566E+04  mag=     4.0003
  19 F= -.20456583E+04 E0= -.20456583E+04  d E =-.204566E+04  mag=     3.9987
  20 F= -.20456650E+04 E0= -.20456650E+04  d E =-.204567E+04  mag=     3.9983
  21 F= -.20456641E+04 E0= -.20456641E+04  d E =-.204566E+04  mag=     3.9989
  22 F= -.20456667E+04 E0= -.20456667E+04  d E =-.204567E+04  mag=     4.0010
  23 F= -.20456635E+04 E0= -.20456635E+04  d E =-.204566E+04  mag=     3.9999
  24 F= -.20456648E+04 E0= -.20456648E+04  d E =-.204566E+04  mag=     3.9998
  25 F= -.20456632E+04 E0= -.20456632E+04  d E =-.204566E+04  mag=     4.0001
   1 F= -.20456633E+04 E0= -.20456633E+04  d E =-.834180E-14  mag=     4.0000

       N       E                     dE             d eps       ncg     rms          rms(c)
DAV:   1    -0.204566319976E+04   -0.20457E+04   -0.89035E-04  1304   0.285E-01    0.356E-02
DAV:   2    -0.204566331987E+04   -0.12011E-03   -0.14710E-03  1832   0.937E-02    0.372E-02
DAV:   3    -0.204566330895E+04    0.10920E-04   -0.99614E-05  1024   0.249E-02    0.355E-02
DAV:   4    -0.204566326809E+04    0.40862E-04   -0.26608E-05  1008   0.337E-02
   1 F= -.20456633E+04 E0= -.20456633E+04  d E =-.834180E-14  mag=     4.0000

  free  energy   TOTEN  =     -2045.66326809 eV
  energy  without entropy=    -2045.66326809  energy(sigma->0) =    -2045.66326809
```

With the other k-point the same atoms gave this.

```
   1 F= -.20460911E+04 E0= -.20460911E+04  d E =-.388692E-14  mag=     4.0000
```

Among the native defects, the two relaxed states gave these values.

| State | E_defect − E_perfect (eV) | Far atoms' constant (V) | E_corr (eV) | E_f against the pure elements, at E_F = 0 (eV) |
|---|---|---|---|---|
| B-on-Pb antisite at +1 | 49.937 | 0.079 | −0.011 | 1.20 |
| Pb-on-B antisite at −1 | −47.937 | −0.104 | −0.036 | 0.75 |

The pair's cell lies −2045.6633 − (−2048.2926) = 2.629 eV from the perfect one, and its largest force ended at 0.088 eV/Å. The last 27 of those steps, a run of their own, and the second sampling of k took 303 min of wall time on 16 CPU cores. Far apart the two are cheapest at charges +1 and −1, where they cost (49.937) + (−0.011) + (−47.937) + (−0.036) = 1.953 eV, counting each one's difference and its correction. Two such point charges attract by 0.279 eV among their images and by 0.398 eV alone, so −0.119 eV is added to the pair's cell. Their binding energy is 1.953 − (2.510) = −0.56 ± 0.21 eV, where a positive value means that they attract. The error bar covers the k-points, the corrections and the three relaxations, and leaves out strain between images and the functional. An exchange adds and removes nothing, so the pair costs 2.51 eV under any conditions.

At the undoped crystal's Fermi level at 600 K a lone defect can take another charge. In their lowest charges there, the two cost 1.79 eV when Br-rich and 1.95 eV when Br-poor, so against those the neutral pair is bound by −0.72 and −0.56 eV. A charged pair wasn't tried, and could bind more.

## The B-on-Cu antisite with the Cu-on-B antisite

The two sites are 6.02 Å apart in the perfect crystal. VASP printed this energy after each step of the relaxation, in eV, and then these last iterations.

```
   1 F= -.20390155E+04 E0= -.20390155E+04  d E =-.654514E-05  mag=     3.9994
   1 F= -.20426173E+04 E0= -.20426134E+04  d E =-.204262E+04  mag=    -2.3597
   2 F= -.20436435E+04 E0= -.20436430E+04  d E =-.204364E+04  mag=    -2.1541
   3 F= -.20437120E+04 E0= -.20437119E+04  d E =-.204371E+04  mag=    -2.0047
   4 F= -.20438635E+04 E0= -.20438635E+04  d E =-.204386E+04  mag=    -2.1665
   5 F= -.20438890E+04 E0= -.20438890E+04  d E =-.204389E+04  mag=    -2.0908
   6 F= -.20439070E+04 E0= -.20439070E+04  d E =-.204391E+04  mag=    -2.0162
   7 F= -.20439275E+04 E0= -.20439275E+04  d E =-.204393E+04  mag=    -1.9998
   8 F= -.20439443E+04 E0= -.20439443E+04  d E =-.204394E+04  mag=    -2.0064
   9 F= -.20439773E+04 E0= -.20439773E+04  d E =-.204398E+04  mag=    -1.9917
  10 F= -.20440806E+04 E0= -.20440806E+04  d E =-.204408E+04  mag=    -2.0008
  11 F= -.20432991E+04 E0= -.20432991E+04  d E =-.204330E+04  mag=    -2.0002
  12 F= -.20442691E+04 E0= -.20442691E+04  d E =-.204427E+04  mag=    -2.0015
  13 F= -.20445788E+04 E0= -.20445788E+04  d E =-.204458E+04  mag=    -2.0022
  14 F= -.20448507E+04 E0= -.20448507E+04  d E =-.204485E+04  mag=    -2.0016
  15 F= -.20450004E+04 E0= -.20450004E+04  d E =-.204500E+04  mag=    -2.0033
  16 F= -.20452090E+04 E0= -.20452090E+04  d E =-.204521E+04  mag=    -2.0016
  17 F= -.20453260E+04 E0= -.20453260E+04  d E =-.204533E+04  mag=    -1.9979
  18 F= -.20454151E+04 E0= -.20454151E+04  d E =-.204542E+04  mag=    -1.9975
  19 F= -.20454347E+04 E0= -.20454347E+04  d E =-.204543E+04  mag=    -2.0035
  20 F= -.20454570E+04 E0= -.20454570E+04  d E =-.204546E+04  mag=    -1.9997
  21 F= -.20454701E+04 E0= -.20454701E+04  d E =-.204547E+04  mag=    -2.0003
  22 F= -.20454848E+04 E0= -.20454848E+04  d E =-.204548E+04  mag=    -2.0002
   1 F= -.20454849E+04 E0= -.20454849E+04  d E =-.115046E-09  mag=    -2.0000
   1 F= -.20456010E+04 E0= -.20456010E+04  d E =-.177354E-06  mag=     4.0000
   1 F= -.20456122E+04 E0= -.20456122E+04  d E =-.204561E+04  mag=     4.0000
   2 F= -.20456176E+04 E0= -.20456176E+04  d E =-.204562E+04  mag=     4.0000
   3 F= -.20456251E+04 E0= -.20456251E+04  d E =-.204563E+04  mag=     4.0000
   4 F= -.20456302E+04 E0= -.20456302E+04  d E =-.204563E+04  mag=     3.9999
   5 F= -.20456381E+04 E0= -.20456381E+04  d E =-.204564E+04  mag=     3.9999
   6 F= -.20456477E+04 E0= -.20456477E+04  d E =-.204565E+04  mag=     3.9999
   7 F= -.20456482E+04 E0= -.20456482E+04  d E =-.204565E+04  mag=     3.9998
   8 F= -.20456575E+04 E0= -.20456575E+04  d E =-.204566E+04  mag=     3.9998
   9 F= -.20456599E+04 E0= -.20456599E+04  d E =-.204566E+04  mag=     3.9997
  10 F= -.20456486E+04 E0= -.20456485E+04  d E =-.204565E+04  mag=     3.9997
  11 F= -.20456613E+04 E0= -.20456613E+04  d E =-.204566E+04  mag=     3.9998
  12 F= -.20456569E+04 E0= -.20456569E+04  d E =-.204566E+04  mag=     3.9999
  13 F= -.20456628E+04 E0= -.20456627E+04  d E =-.204566E+04  mag=     3.9998
  14 F= -.20456567E+04 E0= -.20456567E+04  d E =-.204566E+04  mag=     3.9998
  15 F= -.20456650E+04 E0= -.20456650E+04  d E =-.204566E+04  mag=     3.9998
  16 F= -.20456646E+04 E0= -.20456645E+04  d E =-.204566E+04  mag=     3.9999
   1 F= -.20456639E+04 E0= -.20456639E+04  d E =-.584698E-04  mag=     4.0018

       N       E                     dE             d eps       ncg     rms          rms(c)
...
DAV:   5    -0.204566445999E+04    0.36884E-02   -0.33279E-01  2880   0.333E+00    0.851E-01
DAV:   6    -0.204566483736E+04   -0.37736E-03   -0.49256E-02  3056   0.815E-01    0.483E-01
DAV:   7    -0.204566545311E+04   -0.61576E-03   -0.83846E-03  2904   0.578E-01    0.397E-01
DAV:   8    -0.204566417964E+04    0.12735E-02   -0.32584E-03  2360   0.290E-01    0.242E-01
DAV:   9    -0.204566388997E+04    0.28967E-03   -0.61548E-03  2440   0.489E-01    0.978E-02
DAV:  10    -0.204566394408E+04   -0.54110E-04   -0.99058E-04  1504   0.128E-01
   1 F= -.20456639E+04 E0= -.20456639E+04  d E =-.584698E-04  mag=     4.0018

  free  energy   TOTEN  =     -2045.66394408 eV
  energy  without entropy=    -2045.66388561  energy(sigma->0) =    -2045.66391485
```

With the other k-point the same atoms gave this.

```
   1 F= -.20461127E+04 E0= -.20461127E+04  d E =-.188311E-05  mag=     4.0000
```

Among the native defects, the two relaxed states gave these values.

| State | E_defect − E_perfect (eV) | Far atoms' constant (V) | E_corr (eV) | E_f against the pure elements, at E_F = 0 (eV) |
|---|---|---|---|---|
| B-on-Cu antisite at +1 | 2.767 | 0.019 | 0.049 | 0.50 |
| Cu-on-B antisite at −1 | 0.028 | −0.031 | 0.038 | 2.38 |

The pair's cell lies −2045.6639 − (−2048.2926) = 2.629 eV from the perfect one, and its largest force ended at 0.068 eV/Å. The last 18 of those steps, a run of their own, and the second sampling of k took 208 min of wall time on 16 CPU cores. Far apart the two are cheapest at charges +1 and −1, where they cost (2.767) + (0.049) + (0.028) + (0.038) = 2.881 eV, counting each one's difference and its correction. Two such point charges attract by 0.151 eV among their images and by 0.314 eV alone, so −0.163 eV is added to the pair's cell. Their binding energy is 2.881 − (2.466) = 0.42 ± 0.19 eV, where a positive value means that they attract. The error bar covers the k-points, the corrections and the three relaxations, and leaves out strain between images and the functional. An exchange adds and removes nothing, so the pair costs 2.47 eV under any conditions.

At the undoped crystal's Fermi level at 600 K a lone defect can take another charge. In their lowest charges there, the two cost 2.81 eV when Br-rich and 2.63 eV when Br-poor, so against those the neutral pair is bound by 0.34 and 0.17 eV. A charged pair wasn't tried, and could bind more.

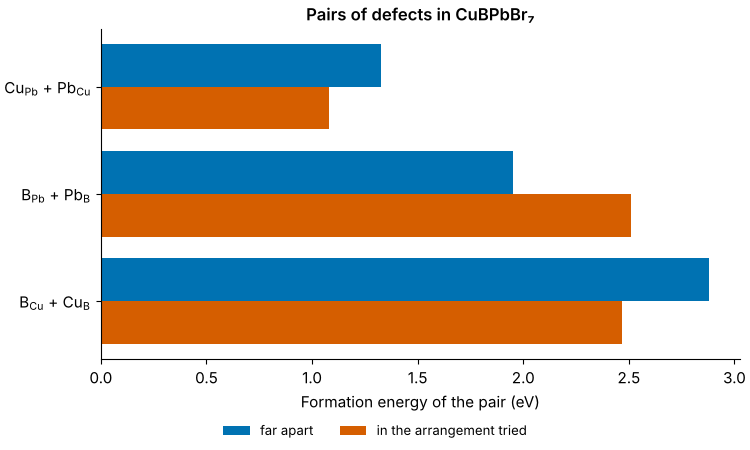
Each neutral pair's formation energy with its two defects far apart, and with the second on the nearest site of its kind to the first one's chosen site, which needn't be the closest pair in the crystal. The difference is their binding energy. A subscript is the site.

One arrangement of each pair was tried: the first defect on its chosen site, and the second on the nearest to that, which needn't be its own best. Another may bind more strongly.
